# Inelastic neutron scattering: CuBPbBr7, polymorph S4

The nominal charges in CuBPbBr7 are Cu +2, B +3, Pb +2 and Br -1.

The phonons here are calculated in the learned interatomic potential that was used for the structure search.

A neutron that creates a phonon loses that phonon's energy, so the scattering at each momentum transfer Q maps the spectrum. For one mode of angular frequency ω and eigenvector e, the strength is |Σ b·exp(−Q·U·Q/2)·(Q·e)/√m|²·(n + 1)·ħ/(2ω). Σ runs over the primitive cell's N atoms, b is the natural element's coherent scattering length in pymatgen's table, U the atom's mean square displacement, m its mass and n the mode's occupation. The dynamical matrix is taken at Q with the atoms' positions in its phases, so e already holds the phase factor through which the atoms interfere. S(Q, E) is the sum of the strengths in an energy bin, averaged over the directions of Q, and divided by N and by the bin's width. Modes under 0.1 THz are left out.

## Polymorph S4

The phonons are the learned potential's, from a supercell of 1560 atoms. In each of 40 shells of Q, 0.25 1/Å thick, 100 vectors were drawn at random. The table gives S(Q, E) in thousandths of fm² per meV and atom, averaged over ranges of Q in 1/Å. Empty rows are skipped. Below the optical modes the scattering comes from few of the vectors, and is the least sure. Warming fills the low modes, but its thermal factor also weakens every one-phonon line, so the warm spectrum can lie under the cold one at high energies.

| Energy (meV) | 20 K, Q 0 to 2 | 20 K, Q 2 to 4 | 20 K, Q 4 to 6 | 20 K, Q 6 to 8 | 20 K, Q 8 to 10 | 300 K, Q 2 to 10 |
| --- | --- | --- | --- | --- | --- | --- |
| 0.0 to 2.6 | 23.5 | 147.8 | 394.3 | 589.4 | 894.6 | 958.0 |
| 2.6 to 5.2 | 28.4 | 228.6 | 569.0 | 978.1 | 1351.2 | 878.6 |
| 5.2 to 7.8 | 16.7 | 122.2 | 319.2 | 542.0 | 747.6 | 350.2 |
| 7.8 to 10.5 | 5.1 | 34.7 | 92.4 | 161.6 | 230.8 | 93.5 |
| 10.5 to 13.1 | 3.3 | 29.0 | 65.8 | 111.1 | 174.7 | 61.7 |
| 13.1 to 15.7 | 2.2 | 21.1 | 50.2 | 93.0 | 128.9 | 46.9 |
| 15.7 to 18.3 | 2.6 | 16.5 | 39.3 | 72.2 | 103.5 | 30.3 |
| 18.3 to 20.9 | 2.3 | 19.3 | 46.0 | 87.4 | 109.3 | 20.1 |
| 20.9 to 23.5 | 1.0 | 6.2 | 15.2 | 27.8 | 41.2 | 11.4 |
| 28.8 to 31.4 | 1.9 | 6.2 | 19.6 | 37.2 | 49.5 | 12.1 |
| 31.4 to 34.0 | 1.2 | 4.6 | 12.9 | 24.8 | 36.9 | 8.3 |
| 34.0 to 36.6 | 0.8 | 4.0 | 9.9 | 17.2 | 23.4 | 2.7 |
| 44.4 to 47.1 | 1.7 | 12.8 | 30.9 | 50.1 | 67.9 | 10.0 |
| 96.7 to 99.4 | 0.1 | 0.6 | 1.5 | 2.8 | 3.6 | 0.4 |
| 99.4 to 102.0 | 0.9 | 5.8 | 14.2 | 23.3 | 35.0 | 4.0 |
| 102.0 to 104.6 | 0.7 | 3.8 | 10.1 | 16.2 | 23.1 | 2.8 |
| 104.6 to 107.2 | 0.2 | 1.2 | 2.6 | 4.2 | 6.0 | 0.7 |

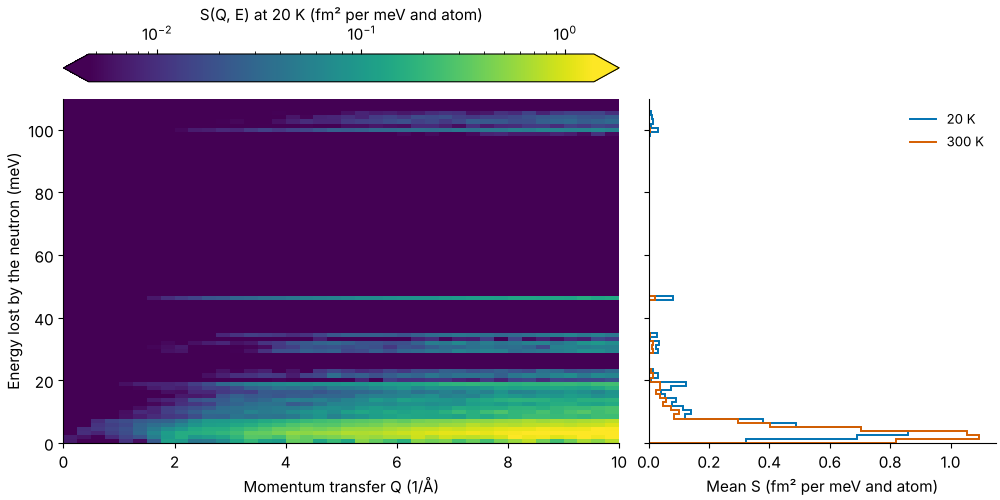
The coherent one-phonon scattering by a powder of S4 at 20 K (left, on a logarithmic scale), and its mean over Q from 2 to 10 1/Å at two temperatures (right). The speckle comes from sampling 100 vectors in each shell of Q.

These are the peaks of the mean spectrum at 20 K. A peak is a bin, 1.31 meV wide, that stands over three combined standard errors above the dip between it and any higher one. The search starts after the first bin that lies wholly above 0.1 THz, and at most the ten highest are listed.

| Energy (meV) | THz | S (fm² per meV and atom) | Standard error of S over ten batches of directions |
| --- | --- | --- | --- |
| 3.3 | 0.79 | 0.8603 | ±0.0070 |
| 9.8 | 2.37 | 0.1403 | ±0.0026 |
| 13.7 | 3.32 | 0.0924 | ±0.0024 |
| 19.0 | 4.58 | 0.1229 | ±0.0014 |
| 21.6 | 5.22 | 0.0298 | ±0.0010 |
| 29.4 | 7.11 | 0.0319 | ±0.0011 |
| 32.0 | 7.74 | 0.0343 | ±0.0009 |
| 34.6 | 8.38 | 0.0273 | ±0.0004 |
| 46.4 | 11.22 | 0.0808 | ±0.0010 |
| 100.0 | 24.18 | 0.0323 | ±0.0005 |

## Limits

As a test, six supercells were drawn from the harmonic phonons' own distribution of displacements, with zero-point motion. This is the rms force that the harmonic constants miss in them, as a share of the whole, at the first of 100, 300 and 600 K where it passes 40%. The test's supercell is smaller than the phonons', and has harmonic constants of its own. A large share need not shift an element's mean frequency much.

| T (K) | All atoms of S4 | B | Cu | Br | Pb |
| --- | --- | --- | --- | --- | --- |
| 300 | 61% | 30% | 82% | 64% | 36% |

The bars cover the sampling alone. Incoherent scattering, absorption, scattering by several phonons and the modes' widths are left out, as is which Q and E an instrument can reach. With the force constants interpolated between the supercell's own wave vectors, S4 has imaginary modes down to 0.32i THz, which are left out of any sum that meets them. At q = (0, 1/9, 1/3) in the conventional cell's reciprocal axes, interpolation gives 0.32i THz, and a supercell that holds that wave vector gives 0.09 THz. So that mode is an artefact of the interpolation. False softness tends to overstate the atoms' thermal motion, and makes other values that hang on the lowest modes less sure. In S4 61% of the rms force at 300 K isn't harmonic, so its values at that temperature and above are rough. No separate long-range electric term is added to the phonons, so the splitting of longitudinal from transverse optical modes is missing at Γ and rough near it. Neutrons are strongly absorbed by natural B, and that absorption is left out. The potential has no spins, and magnetic scattering is left out.
